# Piezoelectricity, polarisation and second harmonics: PtPb3Cl10, polymorph S6

The nominal charges in PtPb3Cl10 are Pt +4, Pb +2 and Cl -1.

## Strained cells

The point group m has no inversion centre, so a strain can polarise the crystal. The relaxed cell was strained in each of the six ways, in both senses, with the atoms held at their fractional places. Each cell gave its polarisation as a Berry phase, its stress and its forces, in r²SCAN+rVV10 in our DFT code, on a mesh of 4×4×3 k-points. Shears are engineering strains, and a positive stress is a tension. The phases are along the cell's three vectors, in cycles, and only their changes mean anything. For each cell our DFT code printed the axis, the mesh, and the electronic, ionic and total phases, and returned the stress in GPa, as xx, yy, zz, yz, xz and xy, and the forces in eV/Å:

```
strain xx +1%
b1 4×4×3 0.71848548 126.12887461 126.84736009
b2 4×4×3 0.29473459 138.18826877 138.48300336
b3 4×4×3 0.42374355 135.94060584 136.36434939
stress 0.9904 0.3154 0.2770 0.0000 -0.0590 0.0000
Cl1 0.02542 -0.00467 0.00896
Cl2 -0.23510 -0.05470 0.03194
Cl3 -0.01441 0.00705 0.04802
Cl4 -0.01440 -0.00706 0.04802
Cl5 0.03606 -0.01768 -0.01124
Cl6 0.21424 0.07609 -0.03339
Cl7 -0.23510 0.05470 0.03194
Cl8 0.03606 0.01768 -0.01124
Cl9 -0.04759 0.02849 -0.02125
Cl10 -0.04759 -0.02848 -0.02125
Cl11 0.00209 0.01697 -0.01428
Cl12 0.00209 -0.01697 -0.01428
Cl13 -0.01280 -0.00013 -0.00050
Cl14 -0.01281 0.00013 -0.00050
Cl15 0.02543 0.00467 0.00897
Cl16 0.21424 -0.07609 -0.03339
Cl17 0.00651 -0.02747 0.00696
Cl18 0.00651 0.02747 0.00696
Cl19 0.01145 -0.02085 -0.00465
Cl20 0.01145 0.02085 -0.00465
Pt1 0.02980 -0.01765 0.01014
Pt2 0.02980 0.01765 0.01014
Pb1 0.00307 -0.00595 0.00685
Pb2 0.00307 0.00595 0.00685
Pb3 -0.04436 0.01939 -0.00836
Pb4 -0.04436 -0.01939 -0.00835
Pb5 0.02562 -0.05741 -0.01920
Pb6 0.02562 0.05741 -0.01920

strain xx -1%
b1 4×4×3 0.71727595 126.12887461 126.84615056
b2 4×4×3 0.29887867 138.18826877 138.48714744
b3 4×4×3 0.41838916 135.94060584 136.35899500
stress -1.0857 -0.3435 -0.2903 0.0000 0.0695 0.0000
Cl1 -0.02653 0.00687 -0.00664
Cl2 0.26368 0.06339 -0.03849
Cl3 0.01316 -0.01116 -0.04829
Cl4 0.01316 0.01116 -0.04829
Cl5 -0.04323 0.01915 0.01081
Cl6 -0.23529 -0.08442 0.03752
Cl7 0.26368 -0.06339 -0.03849
Cl8 -0.04323 -0.01915 0.01081
Cl9 0.04872 -0.02614 0.02184
Cl10 0.04872 0.02614 0.02184
Cl11 -0.00157 -0.01963 0.01590
Cl12 -0.00157 0.01963 0.01590
Cl13 0.01688 0.00091 -0.00041
Cl14 0.01688 -0.00091 -0.00041
Cl15 -0.02653 -0.00687 -0.00664
Cl16 -0.23529 0.08442 0.03752
Cl17 -0.00470 0.02849 -0.00960
Cl18 -0.00470 -0.02849 -0.00960
Cl19 -0.01348 0.01917 0.00377
Cl20 -0.01348 -0.01917 0.00377
Pt1 -0.03724 0.01425 -0.01026
Pt2 -0.03724 -0.01425 -0.01026
Pb1 0.00048 0.00388 -0.00560
Pb2 0.00048 -0.00388 -0.00560
Pb3 0.04885 -0.02493 0.00991
Pb4 0.04885 0.02493 0.00991
Pb5 -0.02974 0.05670 0.01953
Pb6 -0.02974 -0.05670 0.01954

strain yy +1%
b1 4×4×3 0.71662260 126.12887461 126.84549721
b2 4×4×3 0.29800980 138.18826877 138.48627857
b3 4×4×3 0.41860528 135.94060584 136.35921112
stress 0.3173 0.9797 0.2443 0.0000 0.0017 0.0000
Cl1 0.00156 -0.01926 0.00961
Cl2 -0.02077 -0.03294 -0.01003
Cl3 0.00071 0.01952 0.02909
Cl4 0.00071 -0.01952 0.02909
Cl5 0.00469 -0.00726 -0.00054
Cl6 0.02122 0.02821 -0.00575
Cl7 -0.02077 0.03294 -0.01002
Cl8 0.00469 0.00727 -0.00054
Cl9 -0.06462 0.23219 -0.01363
Cl10 -0.06462 -0.23220 -0.01363
Cl11 0.06721 0.23031 0.02008
Cl12 0.06721 -0.23031 0.02008
Cl13 0.00065 -0.03031 -0.00250
Cl14 0.00065 0.03031 -0.00250
Cl15 0.00156 0.01925 0.00961
Cl16 0.02123 -0.02821 -0.00575
Cl17 0.01628 -0.01852 0.01194
Cl18 0.01628 0.01852 0.01194
Cl19 -0.02309 -0.04998 -0.02553
Cl20 -0.02309 0.04998 -0.02553
Pt1 -0.01654 -0.01253 -0.01847
Pt2 -0.01654 0.01253 -0.01847
Pb1 -0.01331 -0.04520 -0.00681
Pb2 -0.01331 0.04520 -0.00681
Pb3 -0.00819 0.03480 0.01038
Pb4 -0.00819 -0.03480 0.01038
Pb5 0.03420 -0.04064 0.00217
Pb6 0.03420 0.04064 0.00217

strain yy -1%
b1 4×4×3 0.71915863 126.12887461 126.84803324
b2 4×4×3 0.29552037 138.18826877 138.48378913
b3 4×4×3 0.42363017 135.94060584 136.36423601
stress -0.3415 -1.0824 -0.2540 0.0000 -0.0005 0.0000
Cl1 0.00248 0.02327 -0.00725
Cl2 0.02350 0.03559 0.00962
Cl3 -0.00139 -0.02472 -0.02787
Cl4 -0.00139 0.02472 -0.02786
Cl5 -0.00678 0.00684 0.00026
Cl6 -0.02080 -0.02580 0.00700
Cl7 0.02350 -0.03559 0.00962
Cl8 -0.00678 -0.00684 0.00027
Cl9 0.07249 -0.25515 0.01339
Cl10 0.07248 0.25514 0.01338
Cl11 -0.07618 -0.25736 -0.02334
Cl12 -0.07618 0.25736 -0.02334
Cl13 -0.00518 0.03117 0.00191
Cl14 -0.00519 -0.03117 0.00191
Cl15 0.00248 -0.02327 -0.00726
Cl16 -0.02079 0.02580 0.00700
Cl17 -0.01832 0.01813 -0.01322
Cl18 -0.01832 -0.01813 -0.01322
Cl19 0.02668 0.05101 0.02525
Cl20 0.02668 -0.05101 0.02525
Pt1 0.01330 0.00906 0.02093
Pt2 0.01331 -0.00906 0.02092
Pb1 0.01795 0.04985 0.00809
Pb2 0.01795 -0.04985 0.00809
Pb3 0.00934 -0.04210 -0.01200
Pb4 0.00934 0.04210 -0.01200
Pb5 -0.03710 0.04144 -0.00276
Pb6 -0.03710 -0.04144 -0.00276

strain zz +1%
b1 4×4×3 0.71875573 126.12887461 126.84763034
b2 4×4×3 0.29706978 138.18826877 138.48533855
b3 4×4×3 0.42167834 135.94060584 136.36228418
stress 0.2731 0.2388 1.0149 0.0000 0.0277 0.0000
Cl1 0.03277 -0.01191 0.24702
Cl2 -0.00901 -0.01524 0.02667
Cl3 -0.00224 -0.00998 0.07735
Cl4 -0.00223 0.00998 0.07735
Cl5 -0.02646 0.01256 -0.29617
Cl6 0.00057 0.00351 -0.01120
Cl7 -0.00901 0.01524 0.02667
Cl8 -0.02646 -0.01256 -0.29617
Cl9 -0.01776 -0.00267 -0.02742
Cl10 -0.01776 0.00268 -0.02741
Cl11 -0.00495 0.00165 -0.01430
Cl12 -0.00494 -0.00166 -0.01430
Cl13 0.00196 -0.00275 -0.00371
Cl14 0.00196 0.00275 -0.00371
Cl15 0.03277 0.01191 0.24702
Cl16 0.00057 -0.00351 -0.01120
Cl17 -0.00065 0.00113 -0.01913
Cl18 -0.00065 -0.00113 -0.01913
Cl19 0.00186 -0.01774 -0.01764
Cl20 0.00185 0.01774 -0.01764
Pt1 0.01378 0.01605 0.04885
Pt2 0.01378 -0.01605 0.04885
Pb1 0.02272 -0.02318 0.01694
Pb2 0.02272 0.02318 0.01694
Pb3 -0.02813 -0.00662 -0.01257
Pb4 -0.02813 0.00663 -0.01257
Pb5 0.01552 -0.03373 -0.01468
Pb6 0.01552 0.03373 -0.01468

strain zz -1%
b1 4×4×3 0.71705763 126.12887461 126.84593224
b2 4×4×3 0.29643928 138.18826877 138.48470805
b3 4×4×3 0.42061044 135.94060584 136.36121628
stress -0.2942 -0.2596 -1.1124 0.0000 -0.0303 0.0000
Cl1 -0.03567 0.01730 -0.27505
Cl2 0.01052 0.01688 -0.03229
Cl3 0.00200 0.00902 -0.07983
Cl4 0.00201 -0.00902 -0.07983
Cl5 0.02968 -0.01595 0.33096
Cl6 -0.00022 -0.00104 0.01246
Cl7 0.01052 -0.01688 -0.03229
Cl8 0.02968 0.01595 0.33096
Cl9 0.01739 0.00498 0.02876
Cl10 0.01738 -0.00498 0.02876
Cl11 0.00593 -0.00322 0.01831
Cl12 0.00593 0.00322 0.01831
Cl13 -0.00227 0.00256 0.00256
Cl14 -0.00227 -0.00256 0.00256
Cl15 -0.03567 -0.01731 -0.27505
Cl16 -0.00022 0.00104 0.01246
Cl17 -0.00053 -0.00457 0.02341
Cl18 -0.00053 0.00456 0.02341
Cl19 -0.00027 0.01389 0.01302
Cl20 -0.00028 -0.01389 0.01302
Pt1 -0.01748 -0.01945 -0.05304
Pt2 -0.01748 0.01945 -0.05304
Pb1 -0.01867 0.02476 -0.01816
Pb2 -0.01867 -0.02475 -0.01816
Pb3 0.02912 0.00513 0.01329
Pb4 0.02913 -0.00513 0.01329
Pb5 -0.01953 0.03298 0.01561
Pb6 -0.01953 -0.03298 0.01561

strain yz +2%
b1 4×4×3 0.71758088 126.12887463 126.84645551
b2 4×4×3 0.29714103 138.18826875 138.48540978
b3 4×4×3 0.42115101 135.94060584 136.36175685
stress -0.0082 -0.0156 -0.0123 0.4521 0.0019 0.0200
Cl1 -0.00280 0.05690 -0.03884
Cl2 0.01989 -0.01045 -0.02974
Cl3 0.01816 0.03219 -0.02689
Cl4 -0.01711 0.03277 0.02587
Cl5 0.02326 -0.03652 0.03762
Cl6 -0.03854 -0.00799 0.01523
Cl7 -0.01928 -0.01334 0.03125
Cl8 -0.02492 -0.03693 -0.03652
Cl9 0.00302 -0.02467 0.03020
Cl10 -0.00201 -0.02516 -0.03154
Cl11 0.00610 0.02766 0.04002
Cl12 -0.00656 0.02785 -0.04069
Cl13 0.00195 -0.00422 0.00744
Cl14 -0.00308 -0.00409 -0.00849
Cl15 0.00423 0.05481 0.03763
Cl16 0.03955 -0.01082 -0.01432
Cl17 -0.02870 0.01418 0.02617
Cl18 0.02626 0.01431 -0.02503
Cl19 -0.02265 -0.06850 -0.02119
Cl20 0.02773 -0.06954 0.02034
Pt1 0.00927 -0.01852 0.00871
Pt2 -0.01163 -0.01442 -0.00738
Pb1 0.03163 -0.00277 -0.05000
Pb2 -0.02794 -0.00499 0.04608
Pb3 0.00509 0.02420 -0.03496
Pb4 -0.00453 0.02732 0.03875
Pb5 -0.02430 0.02136 -0.04885
Pb6 0.01794 0.01940 0.04916

strain yz -2%
b1 4×4×3 0.71829932 126.12887463 126.84717395
b2 4×4×3 0.29642228 138.18826875 138.48469102
b3 4×4×3 0.42115050 135.94060584 136.36175634
stress -0.0082 -0.0156 -0.0123 -0.4521 0.0019 -0.0200
Cl1 0.00423 -0.05481 0.03763
Cl2 -0.01928 0.01334 0.03125
Cl3 -0.01711 -0.03277 0.02586
Cl4 0.01816 -0.03219 -0.02689
Cl5 -0.02492 0.03693 -0.03652
Cl6 0.03954 0.01082 -0.01432
Cl7 0.01989 0.01045 -0.02974
Cl8 0.02326 0.03652 0.03761
Cl9 -0.00201 0.02516 -0.03154
Cl10 0.00302 0.02468 0.03020
Cl11 -0.00656 -0.02785 -0.04069
Cl12 0.00610 -0.02766 0.04003
Cl13 -0.00308 0.00409 -0.00849
Cl14 0.00195 0.00422 0.00744
Cl15 -0.00280 -0.05690 -0.03884
Cl16 -0.03853 0.00799 0.01523
Cl17 0.02626 -0.01431 -0.02503
Cl18 -0.02870 -0.01418 0.02617
Cl19 0.02773 0.06954 0.02034
Cl20 -0.02266 0.06850 -0.02119
Pt1 -0.01163 0.01442 -0.00737
Pt2 0.00927 0.01852 0.00871
Pb1 -0.02794 0.00499 0.04608
Pb2 0.03163 0.00277 -0.05000
Pb3 -0.00453 -0.02732 0.03875
Pb4 0.00509 -0.02420 -0.03495
Pb5 0.01794 -0.01939 0.04915
Pb6 -0.02431 -0.02135 -0.04885

strain xz +2%
b1 4×4×3 0.72087219 126.12887461 126.84974680
b2 4×4×3 0.30122033 138.18826877 138.48948910
b3 4×4×3 0.41964464 135.94060584 136.36025048
stress -0.1488 -0.0070 0.0412 0.0000 0.4589 0.0000
Cl1 0.05635 -0.00936 0.06513
Cl2 0.08374 0.02111 -0.04835
Cl3 0.05932 0.01446 -0.01533
Cl4 0.05933 -0.01447 -0.01533
Cl5 -0.06650 0.02400 -0.07147
Cl6 -0.07338 -0.03004 0.05421
Cl7 0.08374 -0.02111 -0.04835
Cl8 -0.06650 -0.02399 -0.07148
Cl9 -0.03620 -0.00343 -0.03496
Cl10 -0.03620 0.00344 -0.03495
Cl11 -0.01405 -0.00779 -0.00468
Cl12 -0.01405 0.00778 -0.00468
Cl13 -0.00933 0.01824 -0.00727
Cl14 -0.00933 -0.01824 -0.00727
Cl15 0.05635 0.00936 0.06513
Cl16 -0.07338 0.03004 0.05421
Cl17 0.02341 -0.01915 0.02757
Cl18 0.02341 0.01915 0.02757
Cl19 -0.01495 -0.00493 -0.00967
Cl20 -0.01495 0.00493 -0.00967
Pt1 0.02048 0.00521 0.03299
Pt2 0.02048 -0.00521 0.03299
Pb1 -0.02194 0.02848 -0.01320
Pb2 -0.02194 -0.02848 -0.01320
Pb3 -0.00247 -0.00386 -0.00222
Pb4 -0.00247 0.00386 -0.00222
Pb5 -0.00450 0.02200 0.02725
Pb6 -0.00451 -0.02200 0.02726

strain xz -2%
b1 4×4×3 0.71500559 126.12887461 126.84388020
b2 4×4×3 0.29222662 138.18826877 138.48049539
b3 4×4×3 0.42277071 135.94060584 136.36337655
stress 0.1075 -0.0114 -0.0737 0.0000 -0.4505 0.0000
Cl1 -0.05354 0.01274 -0.06906
Cl2 -0.07767 -0.01911 0.04471
Cl3 -0.06085 -0.01568 0.00795
Cl4 -0.06085 0.01567 0.00795
Cl5 0.06239 -0.02420 0.07513
Cl6 0.07170 0.03016 -0.05264
Cl7 -0.07767 0.01911 0.04471
Cl8 0.06239 0.02420 0.07513
Cl9 0.03613 0.00610 0.03890
Cl10 0.03614 -0.00609 0.03890
Cl11 0.01595 0.00784 0.00590
Cl12 0.01595 -0.00784 0.00590
Cl13 0.00858 -0.01920 0.00631
Cl14 0.00858 0.01920 0.00631
Cl15 -0.05354 -0.01274 -0.06906
Cl16 0.07170 -0.03016 -0.05265
Cl17 -0.01975 0.01632 -0.02816
Cl18 -0.01975 -0.01633 -0.02816
Cl19 0.01192 0.00302 0.00964
Cl20 0.01192 -0.00302 0.00964
Pt1 -0.02463 -0.00746 -0.03126
Pt2 -0.02463 0.00746 -0.03127
Pb1 0.01582 -0.02636 0.01150
Pb2 0.01582 0.02636 0.01150
Pb3 0.01396 0.00149 0.00497
Pb4 0.01396 -0.00149 0.00497
Pb5 -0.00001 -0.01813 -0.02388
Pb6 -0.00002 0.01814 -0.02387

strain xy +2%
b1 4×4×3 0.71738871 126.12887463 126.84626335
b2 4×4×3 0.29738354 138.18826875 138.48565229
b3 4×4×3 0.42124545 135.94060584 136.36185129
stress -0.0259 -0.0239 -0.0036 0.0200 0.0027 0.5136
Cl1 0.01041 -0.00197 -0.00017
Cl2 -0.13892 -0.09031 0.00907
Cl3 0.00786 -0.01349 0.01713
Cl4 -0.00796 -0.01022 -0.01645
Cl5 -0.02525 -0.00710 0.03009
Cl6 0.14001 0.05792 -0.02427
Cl7 0.15324 -0.09238 -0.01196
Cl8 0.01959 -0.00833 -0.03156
Cl9 0.07728 -0.15801 -0.00674
Cl10 -0.07428 -0.14510 0.00810
Cl11 0.08214 0.14709 0.00176
Cl12 -0.08426 0.15897 -0.00303
Cl13 -0.03460 0.02733 0.01440
Cl14 0.03742 0.02594 -0.01503
Cl15 -0.00978 -0.00503 0.00223
Cl16 -0.15018 0.05994 0.02736
Cl17 -0.04954 0.04871 -0.01600
Cl18 0.04456 0.04507 0.01380
Cl19 -0.03953 -0.04147 -0.01883
Cl20 0.04351 -0.04314 0.01917
Pt1 0.01909 0.02490 0.03329
Pt2 -0.02141 0.02286 -0.03228
Pb1 0.04819 -0.03203 -0.00689
Pb2 -0.04535 -0.03414 0.00525
Pb3 0.05639 0.01236 -0.01318
Pb4 -0.05568 0.01812 0.01450
Pb5 -0.06149 0.02090 -0.02051
Pb6 0.05855 0.01261 0.02076

strain xy -2%
b1 4×4×3 0.71863593 126.12887463 126.84751057
b2 4×4×3 0.29613551 138.18826875 138.48440425
b3 4×4×3 0.42124458 135.94060584 136.36185042
stress -0.0259 -0.0239 -0.0036 -0.0200 0.0027 -0.5136
Cl1 -0.00978 0.00503 0.00223
Cl2 0.15324 0.09238 -0.01196
Cl3 -0.00797 0.01021 -0.01645
Cl4 0.00786 0.01348 0.01713
Cl5 0.01959 0.00834 -0.03156
Cl6 -0.15018 -0.05994 0.02736
Cl7 -0.13892 0.09031 0.00907
Cl8 -0.02525 0.00710 0.03009
Cl9 -0.07428 0.14510 0.00810
Cl10 0.07728 0.15802 -0.00674
Cl11 -0.08426 -0.15897 -0.00304
Cl12 0.08214 -0.14709 0.00176
Cl13 0.03742 -0.02594 -0.01503
Cl14 -0.03461 -0.02733 0.01440
Cl15 0.01041 0.00197 -0.00017
Cl16 0.14001 -0.05792 -0.02427
Cl17 0.04456 -0.04507 0.01380
Cl18 -0.04953 -0.04872 -0.01600
Cl19 0.04351 0.04313 0.01917
Cl20 -0.03954 0.04147 -0.01883
Pt1 -0.02141 -0.02286 -0.03228
Pt2 0.01909 -0.02490 0.03329
Pb1 -0.04535 0.03414 0.00525
Pb2 0.04819 0.03203 -0.00689
Pb3 -0.05568 -0.01812 0.01449
Pb4 0.05639 -0.01235 -0.01317
Pb5 0.05855 -0.01261 0.02075
Pb6 -0.06149 -0.02090 -0.02051
```

A change of one cycle is a polarisation of one electron's charge times that vector over the volume. For the strain xz the phases change by 0.00587, 0.00899, -0.00313 over 4%. Multiplying by the unstrained vectors, dividing by 744.50 Å³ and by the strain, and taking 1 e/Å² as 16.022 C/m² gives 0.059, 0.000, -0.014 C/m² along x, y and z. Here and below a 3×6 matrix has the polarisation along x, y and z as rows and the strains xx, yy, zz, yz, xz and xy as columns. With the atoms held, and averaged over the symmetry, the piezoelectric tensor e in C/m² is:

```
-0.017  -0.008   0.021   0.000   0.059   0.000
 0.000   0.000   0.000   0.004   0.000   0.008
 0.049  -0.046   0.010   0.000  -0.014   0.000
```

Real atoms don't stay put. The strain's forces on them, Λ, shift them by Φ⁻¹Λ, where Φ is the force constants, and the Born charges turn those shifts into a polarisation. The shifts, in Å for a strain of 1, are the following for one atom of each site, along x, y and z:

| Site | xx | yy | zz | yz | xz | xy |
| --- | --- | --- | --- | --- | --- | --- |
| Cl1 | 1.32 -1.45 -0.39 | -0.83 -0.28 -0.08 | 0.55 0.11 1.73 | -0.35 0.66 -0.24 | 1.01 -0.49 0.24 | 0.61 0.54 -0.24 |
| Cl2 | -1.17 0.36 -0.27 | 0.00 -1.64 -0.91 | 0.86 -1.11 0.81 | 0.30 -0.91 0.21 | 0.16 -0.17 0.08 | -0.54 -0.79 -0.15 |
| Cl3 | -1.27 1.20 0.94 | 0.58 2.01 0.50 | -0.48 0.05 1.75 | 0.20 1.77 -0.28 | 1.49 0.33 -0.02 | -0.47 -0.48 -0.19 |
| Cl5 | 1.16 -1.59 -0.34 | 0.66 0.00 -0.18 | -0.11 -1.75 -2.72 | 0.72 -0.39 -0.07 | -1.32 1.27 0.09 | -0.52 -1.04 -0.05 |
| Cl6 | 2.10 2.35 -0.54 | -0.54 1.44 0.42 | -0.56 1.74 -1.10 | -0.54 0.77 -0.01 | -0.25 -0.96 0.20 | 0.42 0.59 0.40 |
| Cl9 | -1.16 0.92 -0.09 | -1.78 1.30 -0.56 | -1.25 0.07 0.07 | -0.95 -0.24 1.29 | -0.36 -0.43 -0.79 | 0.70 -0.60 -0.60 |
| Cl11 | 1.47 -1.51 -1.31 | 0.74 1.89 0.72 | 1.44 -1.09 -1.84 | -0.81 0.47 1.44 | -0.61 0.47 0.74 | 0.89 0.31 -1.16 |
| Cl13 | -0.97 0.70 -0.38 | 0.69 -1.34 -0.29 | 0.29 -0.99 0.37 | 0.14 -0.86 2.84 | 0.43 1.08 -0.66 | -1.45 0.69 0.62 |
| Cl17 | -0.58 -0.46 0.09 | 0.54 -0.32 -0.05 | -0.17 0.52 -0.06 | -0.01 1.60 1.05 | 0.25 -0.83 0.38 | -0.40 0.67 0.30 |
| Cl19 | 0.80 -0.39 0.91 | -0.49 -2.42 0.91 | -0.28 -0.14 0.32 | -0.13 -2.56 0.87 | 0.09 -0.44 0.04 | -0.43 -0.12 0.39 |
| Pt1 | 0.58 1.28 -0.38 | -0.32 -0.22 -0.20 | 0.13 0.66 -0.47 | -0.16 0.06 0.05 | -0.13 -0.40 0.14 | -0.10 -0.11 0.19 |
| Pb1 | -0.33 0.43 0.26 | -0.05 -2.38 -0.94 | 0.41 -1.55 0.15 | 0.92 -0.43 -0.06 | -1.31 1.42 -0.04 | 0.49 -0.86 0.36 |
| Pb3 | -1.49 1.36 0.96 | 0.57 -0.57 1.48 | -0.54 -1.27 0.43 | -0.14 0.31 -0.70 | -0.08 0.34 -0.13 | 0.57 1.16 0.30 |
| Pb5 | -0.46 -1.31 0.56 | 0.23 -0.41 -0.82 | -0.28 -0.46 0.56 | 0.52 -0.23 0.62 | 0.64 0.51 -0.27 | -0.85 0.06 -0.77 |

They add this to e, in C/m²:

```
-0.326   0.118   0.057   0.000  -0.278   0.000
 0.000   0.000   0.000  -0.094   0.000  -0.086
 0.184   0.101   0.102   0.000  -0.132   0.000
```

So the whole tensor is:

```
-0.342   0.111   0.078   0.000  -0.219   0.000
 0.000   0.000   0.000  -0.089   0.000  -0.078
 0.234   0.055   0.112   0.000  -0.147   0.000
```

Its largest entry has a size of 0.34 ± 0.02 C/m². Worked out again, it changes by 0.001 with every frequency raised by 0.04%, as the tests moved the first frozen mode, with its noise added in quadrature; by 0.011 with the Born charges raised by the program's estimate of their error. In quadrature those give 0.011.

The same shifts lower the elastic constants by ΛᵀΦ⁻¹Λ/V, from a mean of 104.4 GPa for C₁₁, C₂₂ and C₃₃ with the atoms held to 41.1. At zero field, in GPa, they are:

```
44.2  21.1  21.6   0.0   1.3   0.0
21.1  40.8  21.2   0.0   1.2   0.0
21.6  21.2  38.1   0.0  -0.4   0.0
 0.0   0.0   0.0  11.1   0.0  -1.5
 1.3   1.2  -0.4   0.0  11.8   0.0
 0.0   0.0   0.0  -1.5   0.0   7.8
```

The response to a stress is d = e C⁻¹, in pC/N:

```
-13.32    7.41    5.27    0.00  -17.55    0.00
  0.00    0.00    0.00   -9.56    0.00  -11.77
  6.42   -1.62    0.06    0.00  -12.97    0.00
```

Over all directions, the largest longitudinal coefficient, the charge on two faces for a force across them, is 15.3 ± 0.6 pC/N, along (-0.94, 0.01, -0.33). Worked out again, it changes by 0.10 with every frequency raised by 0.04%, as the tests moved the first frozen mode, with its noise added in quadrature; by 0.57 with the Born charges raised by the program's estimate of their error. In quadrature those give 0.58. The strained cells' mesh, cutoff and step weren't tested, and aren't in these error bars. In Kelvin's form, which doubles the shear constants, the lowest eigenvalue of the elastic constants is 14.5 GPa.

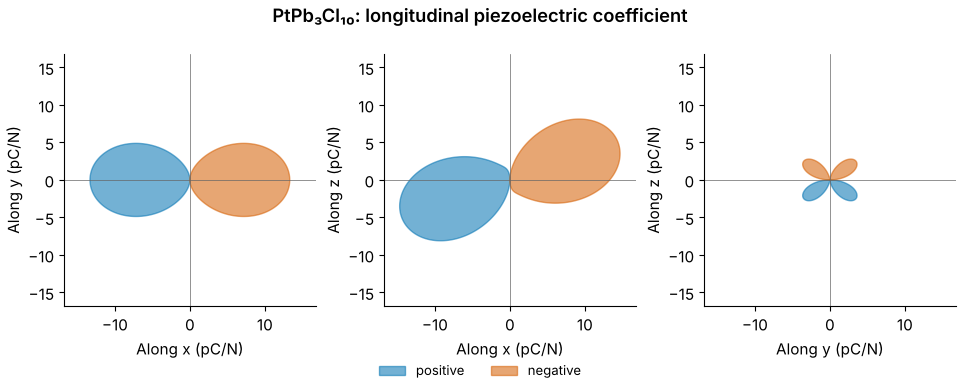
The longitudinal piezoelectric coefficient of polymorph S6 of PtPb3Cl10 in the three Cartesian planes. The distance from the centre is its size along that direction, and the colour its sign. A plane that looks empty has almost none.

## Polarisation

The point group m is polar. A polarisation has a meaning only against a non-polar reference, and the nearest centrosymmetric arrangement that was found in this cell needs an atom to move by 1.84 Å, so none is given.

## Second harmonics

Third-order perturbation theory in r²SCAN gives the electrons' static second-order susceptibility, half of which is the second-harmonic tensor. In pm/V, with the harmonic's polarisation as rows and the pump's pairs xx, yy, zz, yz, xz and xy as columns, it returned the susceptibility:

```
14.8999   8.5244  -0.0565   0.0000   3.6725   0.0000
 0.0000   0.0000   0.0000  12.7319   0.0000   8.5244
 3.6725  12.7319  -1.2689   0.0000  -0.0565   0.0000
```

Halved and averaged over the symmetry, that is:

```
 7.450   4.262  -0.028   0.000   1.836   0.000
 0.000   0.000   0.000   6.366   0.000   4.262
 1.836   6.366  -0.634   0.000  -0.028   0.000
```

The largest static second-harmonic coefficient is d₁₁ = 7.45 ± 0.06 pm/V, and the root mean square for a powder is 6.39. That error bar is the program's own bound. These are the limits at long wavelength. The indices' dispersion, which decides whether the phases can be matched, isn't included.

The error bars are numerical, and rounded up. They leave out the functional's own error, which is usually the larger, and all effects of temperature.

```
Our DFT code, r²SCAN+rVV10, the stress and forces of a strained cell: 28 atoms (Cc at rest), 4×4×3 k-points, 500 eV, 11 s (median of 12 runs) on one NVIDIA GB200 GPU
```

## Limits

All values are at 0 K, for a single domain.
